# The search for the structures of K3TaNbRuO9 (part 2 of 2)

The nominal charges in K3TaNbRuO9 are K +1, Ta +5, Nb +5, Ru +5 and O -2. A search relaxed 29757 starts, in cells of up to 60 atoms, and found 2716 distinct states, numbered from the lowest. These energies come from a learned interatomic potential, not from DFT, and are for static structures at zero pressure. They are in meV per atom above the lowest state. A structure is given by its space group, its conventional cell in Å and degrees, and one atom of each site, with its Wyckoff position and fractional coordinates. Wave vectors and meshes refer to the primitive cell that was calculated, which isn't always the one printed. An atom's neighbours are those within 1.2 times the distance of its nearest, with each distance scaled by the two atoms' covalent radii, and any within the sum of those radii.

## The low-lying structures

S15, with 60 atoms in the cell that was calculated:
P1; a 8.797, b 8.805, c 11.140, α 108.5, β 108.2, γ 101.6
K 0.168 0.004 0.919
K 0.500 0.000 0.748
K 0.000 0.502 0.251
K 0.334 0.503 0.086
K 0.334 0.499 0.581
K 0.169 0.999 0.416
K 0.667 0.502 0.918
K 0.000 0.499 0.748
K 0.500 0.003 0.251
K 0.834 0.003 0.086
K 0.834 0.999 0.581
K 0.668 0.499 0.416
Ta 0.421 0.756 0.922
Ta 0.083 0.755 0.087
Ta 0.922 0.253 0.921
Ta 0.748 0.751 0.748
Nb 0.249 0.255 0.746
Nb 0.087 0.752 0.583
Nb 0.583 0.258 0.085
Nb 0.587 0.249 0.581
Ru 0.251 0.255 0.255
Ru 0.418 0.745 0.413
Ru 0.750 0.756 0.255
Ru 0.917 0.246 0.411
O 0.998 0.503 0.001
O 0.584 0.750 0.333
O 0.083 0.253 0.085
O 0.168 0.995 0.665
O 0.748 0.252 0.001
O 0.417 0.252 0.920
O 0.667 0.508 0.171
O 0.582 0.748 0.833
O 0.584 0.747 0.581
O 0.833 0.000 0.833
O 0.255 0.745 0.495
O 0.249 0.750 0.250
O 0.998 0.487 0.494
O 0.912 0.754 0.171
O 0.250 0.745 0.747
O 0.334 0.500 0.333
O 0.918 0.745 0.665
O 0.918 0.749 0.416
O 0.498 0.003 0.001
O 0.083 0.250 0.333
O 0.583 0.753 0.085
O 0.667 0.495 0.665
O 0.248 0.752 0.000
O 0.916 0.752 0.918
O 0.167 0.008 0.170
O 0.083 0.248 0.833
O 0.085 0.247 0.581
O 0.333 0.499 0.833
O 0.754 0.245 0.496
O 0.749 0.251 0.250
O 0.499 0.989 0.495
O 0.412 0.254 0.172
O 0.750 0.247 0.747
O 0.834 0.000 0.333
O 0.418 0.246 0.665
O 0.417 0.248 0.416
K has 12 O at 2.74–2.85 Å; Ta has 6 O at 1.94–2.03 Å; Nb has 6 O at 1.91–2.09 Å; Ru has 6 O at 1.90–2.01 Å.
Volume 12.21 Å³/atom. Energy +1.0 meV/atom.
By those neighbours, the K polyhedra share corners and faces with one another and form a three-dimensional network; the Ta polyhedra share corners with one another and form sheets; the Nb polyhedra share corners with one another and form isolated groups; the Ru polyhedra share corners with one another and form chains. All the bonds between cations and anions together form a three-dimensional network.

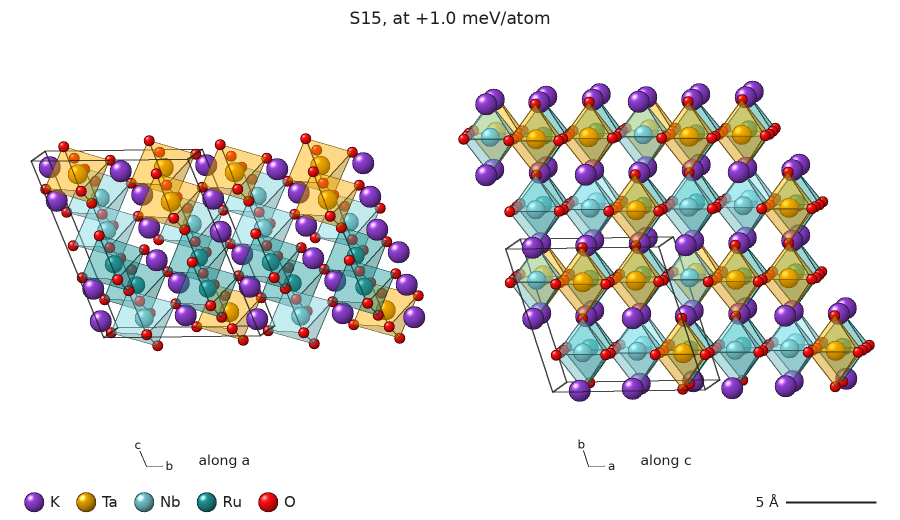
S15, at +1.0 meV/atom, seen along a (left) and along c (right), with its conventional cell outlined. Polyhedra are drawn round Ta, Nb and Ru, and the bonds of K are left out.

S16, with 60 atoms in the cell that was calculated:
Cm; a 19.311, b 11.123, c 6.821, α 90.0, β 90.2, γ 90.0
K 4b 0.415 0.750 0.661
K 2a 0.498 0.000 0.995
K 4b 0.082 0.250 0.328
K 2a 0.167 0.000 0.663
K 4b 0.251 0.750 0.998
K 2a 0.333 0.000 0.332
K 2a 0.498 0.500 0.995
K 2a 0.168 0.500 0.665
K 2a 0.333 0.500 0.334
Ta 2a 0.497 0.000 0.487
Ta 4b 0.081 0.253 0.830
Ta 2a 0.168 0.500 0.163
Nb 4b 0.250 0.752 0.499
Nb 2a 0.167 0.000 0.155
Nb 2a 0.499 0.500 0.494
Ru 4b 0.414 0.749 0.158
Ru 2a 0.335 0.000 0.837
Ru 2a 0.335 0.500 0.834
O 4b 0.041 0.375 0.659
O 4b 0.375 0.875 0.998
O 4b 0.456 0.628 0.322
O 4b 0.499 0.750 0.993
O 4b 0.333 0.750 0.333
O 4b 0.168 0.750 0.668
O 4b 0.125 0.375 0.998
O 4b 0.456 0.873 0.323
O 4b 0.294 0.122 0.673
O 4b 0.125 0.125 0.998
O 4b 0.209 0.875 0.337
O 2a 0.250 0.000 0.002
O 2a 0.082 0.500 0.328
O 2a 0.416 0.000 0.663
O 4b 0.375 0.625 0.998
O 4b 0.209 0.625 0.336
O 4b 0.041 0.875 0.659
O 4b 0.294 0.621 0.674
O 2a 0.250 0.500 0.002
O 2a 0.082 0.000 0.328
O 2a 0.416 0.500 0.662
K has 12 O at 2.74–2.84 Å; Ta has 6 O at 1.94–2.01 Å; Nb has 6 O at 1.92–2.06 Å; Ru has 6 O at 1.91–1.99 Å.
Volume 12.21 Å³/atom. Energy +1.0 meV/atom.
By those neighbours, the K polyhedra share corners and faces with one another and form a three-dimensional network; the Ta polyhedra share corners with one another and form chains; the Nb polyhedra share corners with one another and form isolated groups; the Ru polyhedra share corners with one another and form chains. All the bonds between cations and anions together form a three-dimensional network.

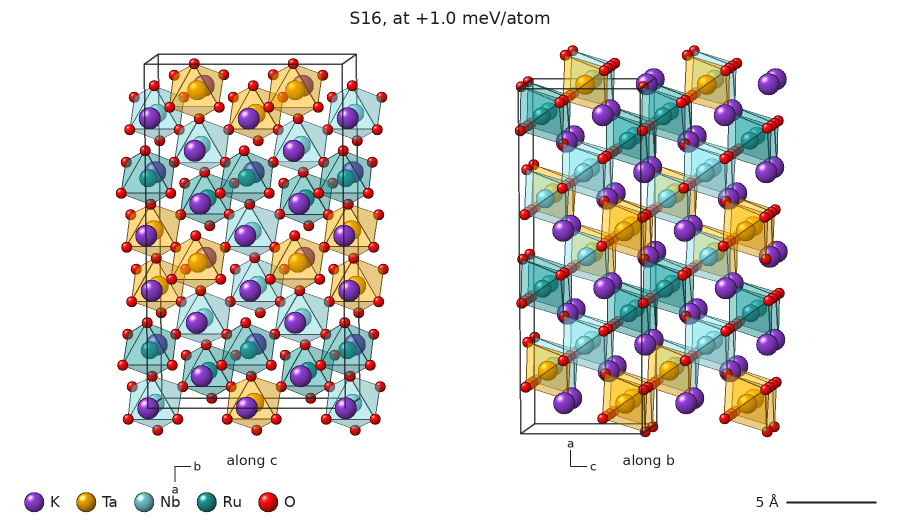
S16, at +1.0 meV/atom, seen along c (left) and along b (right), with its conventional cell outlined. Polyhedra are drawn round Ta, Nb and Ru, and the bonds of K are left out.

S17, with 60 atoms in the cell that was calculated:
P1; a 5.563, b 9.656, c 13.643, α 90.2, β 90.0, γ 90.0
K 0.751 0.583 0.832
K 0.251 0.748 0.000
K 0.751 0.914 0.666
K 0.251 0.085 0.834
K 0.749 0.252 0.501
K 0.249 0.418 0.668
K 0.749 0.583 0.332
K 0.249 0.748 0.499
K 0.751 0.914 0.166
K 0.251 0.086 0.334
K 0.752 0.252 0.001
K 0.251 0.418 0.168
Ta 0.758 0.912 0.917
Ta 0.749 0.253 0.753
Ta 0.249 0.088 0.583
Ta 0.749 0.914 0.419
Nb 0.257 0.748 0.747
Nb 0.248 0.749 0.248
Nb 0.759 0.252 0.252
Nb 0.259 0.087 0.081
Ru 0.752 0.578 0.581
Ru 0.249 0.422 0.920
Ru 0.748 0.579 0.081
Ru 0.252 0.422 0.419
O 0.496 0.832 0.831
O 0.500 0.500 0.500
O 0.992 0.661 0.662
O 0.749 0.748 0.998
O 0.749 0.417 0.668
O 0.748 0.085 0.835
O 0.496 0.000 0.000
O 0.503 0.662 0.663
O 0.998 0.831 0.831
O 0.004 0.337 0.838
O 0.996 0.000 0.001
O 0.500 0.167 0.669
O 0.249 0.252 0.502
O 0.248 0.914 0.666
O 0.248 0.582 0.833
O 0.000 0.500 0.500
O 0.998 0.167 0.670
O 0.494 0.337 0.838
O 0.498 0.831 0.331
O 0.498 0.500 0.000
O 0.992 0.661 0.162
O 0.749 0.748 0.498
O 0.747 0.416 0.168
O 0.747 0.086 0.335
O 0.498 0.999 0.500
O 0.505 0.662 0.162
O 0.999 0.832 0.331
O 0.001 0.337 0.338
O 0.999 0.000 0.500
O 0.495 0.168 0.170
O 0.249 0.252 0.002
O 0.248 0.913 0.166
O 0.248 0.583 0.333
O 0.999 0.500 0.000
O 0.994 0.168 0.170
O 0.489 0.339 0.339
K has 12 O at 2.74–2.83 Å; Ta has 6 O at 1.93–2.03 Å; Nb has 6 O at 1.90–2.09 Å; Ru has 6 O at 1.89–2.00 Å.
Volume 12.21 Å³/atom. Energy +1.1 meV/atom.
By those neighbours, the K polyhedra share corners and faces with one another and form a three-dimensional network; the Ta polyhedra share corners with one another and form chains; the Nb polyhedra share corners with one another and form isolated groups and chains; the Ru polyhedra share corners with one another and form chains. All the bonds between cations and anions together form a three-dimensional network.

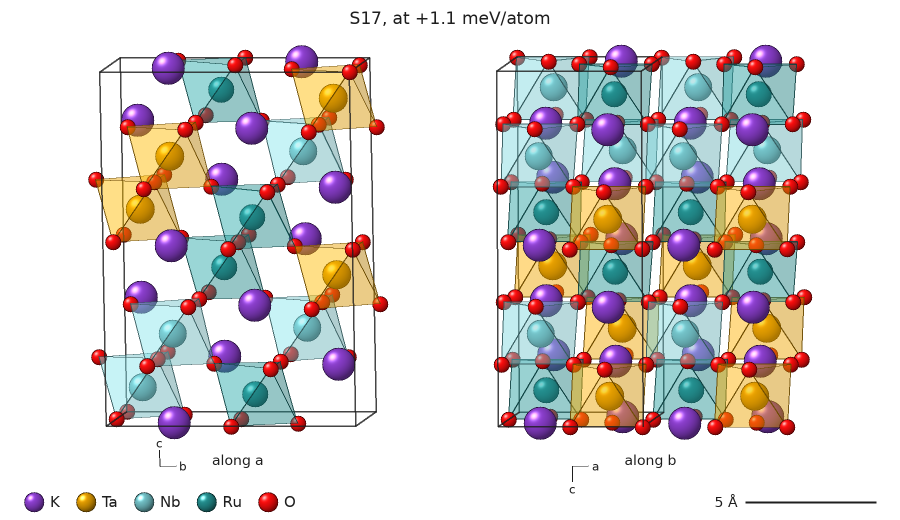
S17, at +1.1 meV/atom, seen along a (left) and along b (right), with its conventional cell outlined. Polyhedra are drawn round Ta, Nb and Ru, and the bonds of K are left out.

S18, with 60 atoms in the cell that was calculated:
Pm; a 6.821, b 11.121, c 9.657, α 90.0, β 90.2, γ 90.0
K 1b 0.662 0.500 0.584
K 2c 0.997 0.250 0.748
K 1b 0.331 0.500 0.915
K 2c 0.667 0.249 0.086
K 1b 0.001 0.500 0.253
K 2c 0.334 0.250 0.419
K 1a 0.662 0.000 0.583
K 1a 0.333 0.000 0.915
K 1a 0.001 0.000 0.252
Ta 1b 0.834 0.500 0.915
Ta 1b 0.506 0.500 0.255
Ta 2c 0.166 0.251 0.089
Nb 2c 0.496 0.249 0.750
Nb 1a 0.841 0.000 0.913
Nb 1a 0.506 0.000 0.252
Ru 1b 0.160 0.500 0.580
Ru 2c 0.837 0.250 0.422
Ru 1a 0.161 0.000 0.578
O 2c 0.659 0.375 0.832
O 2c 0.997 0.375 0.500
O 2c 0.322 0.622 0.662
O 1b 0.994 0.500 0.749
O 1b 0.333 0.500 0.417
O 1b 0.668 0.500 0.085
O 2c 0.998 0.375 0.000
O 2c 0.659 0.125 0.832
O 2c 0.673 0.128 0.338
O 2c 0.336 0.375 0.168
O 2c 0.002 0.250 0.252
O 2c 0.328 0.250 0.914
O 2c 0.663 0.250 0.583
O 2c 0.673 0.373 0.338
O 2c 0.998 0.875 0.500
O 2c 0.322 0.122 0.662
O 1a 0.994 0.000 0.749
O 1a 0.333 0.000 0.418
O 1a 0.666 0.000 0.087
O 2c 0.997 0.125 0.000
O 2c 0.335 0.875 0.168
K has 12 O at 2.74–2.84 Å; Ta has 6 O at 1.94–2.02 Å; Nb has 6 O at 1.91–2.06 Å; Ru has 6 O at 1.92–2.01 Å.
Volume 12.21 Å³/atom. Energy +1.1 meV/atom.

S19, with 30 atoms in the cell that was calculated:
C2; a 7.912, b 7.914, c 12.446, α 90.0, β 108.5, γ 90.0
K 4c 0.332 0.751 0.669
K 4c 0.666 0.250 0.331
K 2a 0.500 0.250 0.000
K 2a 0.500 0.753 0.000
Ta 2b 0.500 0.000 0.500
Ta 2b 0.500 0.500 0.500
Nb 4c 0.843 0.009 0.164
Ru 4c 0.340 0.005 0.167
O 4c 0.914 0.996 0.331
O 2b 0.500 0.248 0.500
O 2b 0.500 0.747 0.500
O 4c 0.751 0.998 0.500
O 4c 0.584 0.998 0.668
O 4c 0.252 0.997 0.001
O 4c 0.332 0.242 0.166
O 4c 0.333 0.748 0.166
O 4c 0.577 0.998 0.166
O 4c 0.083 0.998 0.166
K has 12 O at 2.75–2.85 Å; Ta has 6 O at 1.96–2.00 Å; Nb has 6 O at 1.89–2.12 Å; Ru has 6 O at 1.88–2.03 Å.
Volume 12.32 Å³/atom. Energy +1.1 meV/atom.

S20, with 60 atoms in the cell that was calculated:
Cm; a 13.643, b 11.123, c 9.656, α 90.0, β 90.2, γ 90.0
K 2a 0.293 0.000 0.416
K 4b 0.625 0.250 0.251
K 2a 0.458 0.000 0.085
K 4b 0.290 0.750 0.914
K 2a 0.623 0.000 0.747
K 4b 0.457 0.750 0.581
K 2a 0.792 0.000 0.416
K 2a 0.958 0.000 0.084
K 2a 0.123 0.000 0.746
Ta 2a 0.206 0.000 0.085
Ta 2a 0.371 0.000 0.746
Ta 4b 0.540 0.749 0.910
Nb 4b 0.375 0.749 0.249
Nb 2a 0.704 0.000 0.084
Nb 2a 0.870 0.000 0.745
Ru 2a 0.543 0.000 0.420
Ru 4b 0.705 0.250 0.577
Ru 2a 0.044 0.000 0.420
O 4b 0.294 0.875 0.168
O 4b 0.625 0.875 0.499
O 4b 0.463 0.121 0.338
O 2a 0.127 0.000 0.251
O 2a 0.457 0.000 0.583
O 2a 0.290 0.000 0.914
O 4b 0.625 0.375 0.000
O 4b 0.795 0.125 0.168
O 4b 0.787 0.127 0.662
O 4b 0.456 0.875 0.832
O 4b 0.623 0.750 0.747
O 4b 0.460 0.751 0.085
O 4b 0.292 0.750 0.417
O 4b 0.287 0.873 0.662
O 4b 0.625 0.375 0.499
O 4b 0.463 0.622 0.337
O 2a 0.627 0.000 0.251
O 2a 0.957 0.000 0.582
O 2a 0.791 0.000 0.913
O 4b 0.626 0.875 0.000
O 4b 0.456 0.375 0.832
K has 12 O at 2.74–2.85 Å; Ta has 6 O at 1.94–2.02 Å; Nb has 6 O at 1.92–2.06 Å; Ru has 6 O at 1.91–2.00 Å.
Volume 12.21 Å³/atom. Energy +1.1 meV/atom.

S21, with 60 atoms in the cell that was calculated:
P1; a 5.562, b 6.821, c 19.311, α 90.2, β 90.1, γ 90.1
K 0.250 0.334 0.208
K 0.750 0.999 0.625
K 0.250 0.666 0.042
K 0.752 0.329 0.456
K 0.249 0.996 0.873
K 0.751 0.662 0.290
K 0.250 0.335 0.708
K 0.750 0.999 0.125
K 0.251 0.664 0.542
K 0.749 0.329 0.956
K 0.251 0.995 0.373
K 0.748 0.663 0.790
Ta 0.750 0.832 0.955
Ta 0.251 0.161 0.042
Ta 0.249 0.492 0.873
Ta 0.755 0.830 0.455
Nb 0.751 0.501 0.125
Nb 0.256 0.158 0.542
Nb 0.254 0.490 0.373
Nb 0.756 0.500 0.624
Ru 0.250 0.837 0.710
Ru 0.749 0.160 0.788
Ru 0.250 0.836 0.210
Ru 0.751 0.159 0.288
O 0.749 0.668 0.042
O 0.498 0.000 0.749
O 0.749 0.333 0.208
O 0.248 0.003 0.625
O 0.249 0.663 0.291
O 0.248 0.330 0.456
O 0.497 0.999 0.499
O 0.492 0.674 0.168
O 0.998 0.337 0.083
O 0.994 0.323 0.330
O 0.997 0.000 0.500
O 0.497 0.661 0.415
O 0.749 0.995 0.873
O 0.004 0.674 0.168
O 0.499 0.337 0.083
O 0.998 0.000 0.749
O 0.999 0.661 0.415
O 0.504 0.324 0.331
O 0.496 0.338 0.583
O 0.500 0.999 0.249
O 0.001 0.675 0.668
O 0.249 0.002 0.125
O 0.248 0.664 0.791
O 0.248 0.329 0.957
O 0.499 0.998 0.999
O 0.488 0.677 0.669
O 0.995 0.338 0.583
O 0.993 0.324 0.830
O 0.998 0.999 0.999
O 0.498 0.661 0.915
O 0.749 0.995 0.373
O 0.747 0.670 0.542
O 0.747 0.334 0.708
O 0.000 0.999 0.249
O 0.999 0.660 0.916
O 0.503 0.324 0.831
K has 12 O at 2.73–2.85 Å; Ta has 6 O at 1.94–2.03 Å; Nb has 6 O at 1.90–2.10 Å; Ru has 6 O at 1.89–2.00 Å.
Volume 12.21 Å³/atom. Energy +1.1 meV/atom.

S22, with 60 atoms in the cell that was calculated:
P1; a 5.562, b 6.821, c 19.312, α 90.2, β 90.0, γ 90.0
K 0.255 0.833 0.457
K 0.754 0.499 0.374
K 0.253 0.503 0.126
K 0.753 0.170 0.043
K 0.254 0.165 0.291
K 0.753 0.837 0.209
K 0.253 0.834 0.957
K 0.752 0.500 0.874
K 0.254 0.503 0.626
K 0.755 0.168 0.543
K 0.252 0.165 0.791
K 0.753 0.838 0.709
Ta 0.253 0.007 0.126
Ta 0.260 0.336 0.456
Ta 0.753 0.667 0.044
Ta 0.254 0.338 0.957
Nb 0.759 0.995 0.374
Nb 0.754 0.998 0.874
Nb 0.260 0.006 0.626
Nb 0.761 0.664 0.544
Ru 0.254 0.662 0.289
Ru 0.753 0.340 0.211
Ru 0.253 0.663 0.789
Ru 0.754 0.340 0.711
O 0.502 0.501 0.000
O 0.997 0.176 0.169
O 0.252 0.171 0.042
O 0.503 0.501 0.250
O 0.001 0.501 0.000
O 0.750 0.833 0.456
O 0.002 0.840 0.084
O 0.501 0.163 0.416
O 0.752 0.166 0.291
O 0.999 0.163 0.416
O 0.002 0.501 0.250
O 0.752 0.505 0.126
O 0.006 0.826 0.331
O 0.501 0.839 0.084
O 0.252 0.498 0.374
O 0.507 0.176 0.168
O 0.494 0.825 0.331
O 0.252 0.835 0.208
O 0.499 0.502 0.500
O 0.992 0.178 0.669
O 0.249 0.172 0.543
O 0.495 0.825 0.831
O 0.999 0.502 0.500
O 0.751 0.832 0.957
O 0.998 0.840 0.584
O 0.502 0.162 0.916
O 0.751 0.166 0.791
O 0.001 0.163 0.916
O 0.502 0.501 0.750
O 0.751 0.506 0.626
O 0.002 0.501 0.750
O 0.497 0.841 0.584
O 0.252 0.497 0.874
O 0.505 0.177 0.669
O 0.007 0.826 0.831
O 0.250 0.837 0.708
K has 12 O at 2.74–2.84 Å; Ta has 6 O at 1.93–2.03 Å; Nb has 6 O at 1.91–2.07 Å; Ru has 6 O at 1.90–2.00 Å.
Volume 12.21 Å³/atom. Energy +1.1 meV/atom.

S23, with 60 atoms in the cell that was calculated:
Pm; a 9.655, b 5.561, c 13.641, α 90.0, β 90.2, γ 90.0
K 1b 0.583 0.500 0.833
K 1a 0.747 0.000 0.000
K 1b 0.914 0.500 0.667
K 1a 0.085 0.000 0.835
K 1b 0.252 0.500 0.502
K 1a 0.418 0.000 0.669
K 1b 0.583 0.500 0.333
K 1a 0.748 0.000 0.500
K 1b 0.914 0.500 0.168
K 1a 0.085 0.000 0.335
K 1b 0.252 0.500 0.002
K 1a 0.418 0.000 0.169
Ta 1b 0.913 0.500 0.919
Ta 1b 0.254 0.500 0.755
Ta 1a 0.089 0.000 0.585
Ta 1a 0.087 0.000 0.083
Nb 1a 0.748 0.000 0.749
Nb 1a 0.750 0.000 0.251
Nb 1b 0.914 0.500 0.421
Nb 1b 0.252 0.500 0.253
Ru 1b 0.578 0.500 0.581
Ru 1a 0.422 0.000 0.921
Ru 1b 0.579 0.500 0.082
Ru 1a 0.421 0.000 0.420
O 2c 0.831 0.751 0.831
O 2c 0.500 0.750 0.501
O 2c 0.662 0.256 0.663
O 1b 0.748 0.500 0.999
O 1b 0.416 0.500 0.668
O 1b 0.085 0.500 0.835
O 2c 0.000 0.750 0.001
O 2c 0.337 0.245 0.838
O 2c 0.167 0.749 0.670
O 1a 0.252 0.000 0.503
O 1a 0.914 0.000 0.665
O 1a 0.582 0.000 0.833
O 2c 0.831 0.751 0.331
O 2c 0.499 0.750 0.000
O 2c 0.661 0.257 0.162
O 1b 0.748 0.500 0.498
O 1b 0.416 0.500 0.168
O 1b 0.086 0.500 0.335
O 2c 0.999 0.750 0.500
O 2c 0.337 0.244 0.338
O 2c 0.167 0.750 0.170
O 1a 0.252 0.000 0.003
O 1a 0.914 0.000 0.166
O 1a 0.582 0.000 0.333
K has 12 O at 2.74–2.84 Å; Ta has 6 O at 1.93–2.02 Å; Nb has 6 O at 1.92–2.05 Å; Ru has 6 O at 1.91–1.99 Å.
Volume 12.21 Å³/atom. Energy +1.1 meV/atom.

S24, with 60 atoms in the cell that was calculated:
Pm; a 6.820, b 5.561, c 19.307, α 90.0, β 90.2, γ 90.0
K 1a 0.166 0.000 0.167
K 1b 0.167 0.500 0.417
K 1a 0.501 0.000 0.499
K 1b 0.499 0.500 0.250
K 1a 0.832 0.000 0.334
K 1b 0.836 0.500 0.084
K 1a 0.164 0.000 0.665
K 1b 0.169 0.500 0.919
K 1a 0.502 0.000 0.002
K 1b 0.497 0.500 0.748
K 1a 0.833 0.000 0.833
K 1b 0.831 0.500 0.582
Ta 1b 0.995 0.500 0.248
Ta 1b 0.666 0.500 0.917
Ta 1a 0.333 0.000 0.833
Ta 1b 0.998 0.500 0.748
Nb 1a 0.002 0.000 0.002
Nb 1b 0.665 0.500 0.417
Nb 1a 0.330 0.000 0.332
Nb 1a 0.663 0.000 0.663
Ru 1b 0.341 0.500 0.085
Ru 1a 0.660 0.000 0.166
Ru 1b 0.326 0.500 0.581
Ru 1a 0.006 0.000 0.501
O 2c 0.502 0.250 0.126
O 2c 0.178 0.256 0.045
O 2c 0.827 0.755 0.207
O 1b 0.505 0.500 0.001
O 1a 0.837 0.000 0.085
O 2c 0.843 0.244 0.460
O 2c 0.505 0.251 0.376
O 1b 0.835 0.500 0.334
O 1a 0.171 0.000 0.416
O 2c 0.165 0.251 0.291
O 1b 0.167 0.500 0.167
O 1a 0.498 0.000 0.250
O 2c 0.491 0.255 0.622
O 2c 0.167 0.250 0.541
O 2c 0.828 0.751 0.707
O 1b 0.502 0.500 0.500
O 1a 0.831 0.000 0.582
O 2c 0.840 0.249 0.960
O 2c 0.503 0.249 0.875
O 1b 0.834 0.500 0.834
O 1a 0.171 0.000 0.919
O 2c 0.165 0.250 0.792
O 1b 0.162 0.500 0.665
O 1a 0.496 0.000 0.748
K has 12 O at 2.74–2.83 Å; Ta has 6 O at 1.96–2.01 Å; Nb has 6 O at 1.94–2.04 Å; Ru has 6 O at 1.92–1.98 Å.
Volume 12.20 Å³/atom. Energy +1.1 meV/atom.

S25, with 60 atoms in the cell that was calculated:
P1; a 6.822, b 11.128, c 11.141, α 60.1, β 89.8, γ 90.0
K 0.165 0.667 0.914
K 0.499 0.000 0.748
K 0.496 0.998 0.252
K 0.829 0.331 0.086
K 0.834 0.833 0.583
K 0.162 0.166 0.418
K 0.166 0.167 0.914
K 0.500 0.501 0.747
K 0.496 0.499 0.252
K 0.830 0.832 0.085
K 0.834 0.333 0.583
K 0.163 0.666 0.417
Ta 0.328 0.329 0.089
Ta 0.992 0.499 0.253
Ta 0.661 0.168 0.914
Ta 0.336 0.829 0.085
Nb 0.997 0.998 0.750
Nb 0.994 0.994 0.252
Nb 0.662 0.662 0.913
Nb 0.006 0.499 0.746
Ru 0.337 0.836 0.579
Ru 0.661 0.164 0.420
Ru 0.338 0.334 0.578
Ru 0.658 0.664 0.422
O 0.499 0.252 0.999
O 0.824 0.330 0.337
O 0.829 0.083 0.085
O 0.175 0.917 0.662
O 0.498 0.001 0.000
O 0.169 0.919 0.914
O 0.160 0.917 0.168
O 0.838 0.836 0.831
O 0.834 0.084 0.582
O 0.838 0.085 0.832
O 0.499 0.000 0.500
O 0.495 0.249 0.251
O 0.498 0.750 0.500
O 0.160 0.167 0.167
O 0.503 0.751 0.748
O 0.822 0.085 0.338
O 0.174 0.673 0.662
O 0.163 0.917 0.417
O 0.499 0.751 0.999
O 0.823 0.830 0.337
O 0.829 0.583 0.085
O 0.173 0.417 0.662
O 0.498 0.501 0.000
O 0.168 0.419 0.914
O 0.161 0.418 0.167
O 0.837 0.336 0.832
O 0.833 0.584 0.583
O 0.837 0.585 0.832
O 0.499 0.500 0.500
O 0.494 0.749 0.252
O 0.499 0.250 0.499
O 0.160 0.667 0.167
O 0.503 0.251 0.748
O 0.823 0.584 0.337
O 0.176 0.175 0.661
O 0.164 0.417 0.416
K has 12 O at 2.74–2.84 Å; Ta has 6 O at 1.93–2.03 Å; Nb has 6 O at 1.90–2.10 Å; Ru has 6 O at 1.89–1.99 Å.
Volume 12.21 Å³/atom. Energy +1.1 meV/atom.

S1266, with 60 atoms in the cell that was calculated:
C2/m; a 15.756, b 11.351, c 9.464, α 90.0, β 115.3, γ 90.0
K 8j 0.962 0.251 0.328
K 4i 0.625 0.500 0.998
K 8j 0.789 0.252 0.672
K 4i 0.124 0.500 0.003
Ta 4g 0.000 0.257 0.000
Ta 4e 0.750 0.750 0.000
Nb 4i 0.406 0.500 0.683
Nb 4i 0.658 0.500 0.673
Ru 4i 0.161 0.500 0.681
Ru 4i 0.918 0.500 0.671
O 8j 0.205 0.627 0.837
O 8j 0.960 0.372 0.836
O 8j 0.875 0.245 0.999
O 4i 0.289 0.500 0.685
O 8j 0.711 0.373 0.833
O 8j 0.957 0.126 0.833
O 8j 0.371 0.613 0.500
O 4i 0.544 0.500 0.679
O 8j 0.877 0.392 0.494
O 4i 0.805 0.500 0.679
O 4i 0.041 0.500 0.680
K has 11 or 12 O at 2.71–3.04 Å; Ta has 6 O at 1.92–2.06 Å; Nb has 5 or 6 O at 1.82–2.18 Å, not counting any longer bonds; Ru has 6 O at 1.80–2.03 Å; Nb–Nb contacts of 3.07 Å.
Volume 12.75 Å³/atom. Energy +12.8 meV/atom.
By those neighbours, the K polyhedra share corners, edges and faces with one another and form a three-dimensional network; the Ta polyhedra share corners with one another and form chains; the Nb polyhedra share corners and edges with one another and form isolated groups; the Ru polyhedra share corners and edges with one another and form isolated groups. All the bonds between cations and anions together form a three-dimensional network.

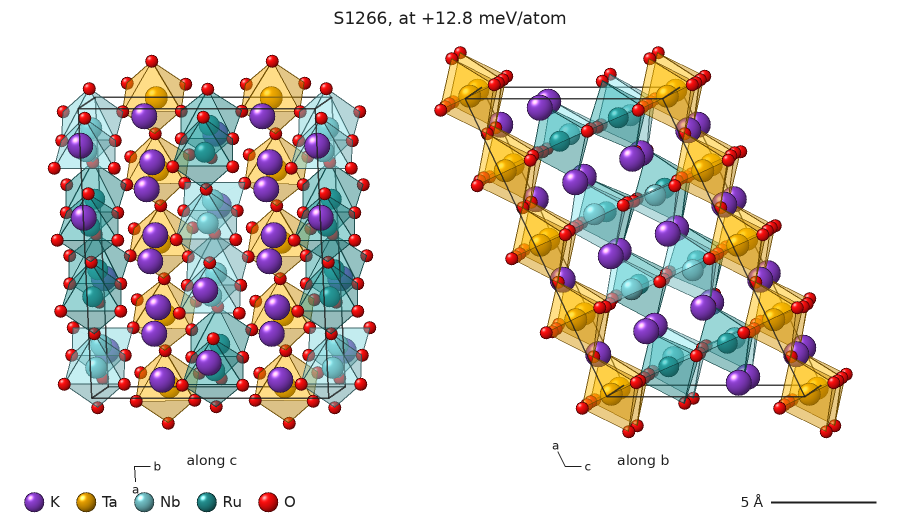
S1266, at +12.8 meV/atom, seen along c (left) and along b (right), with its conventional cell outlined. Polyhedra are drawn round Ta, Nb and Ru, and the bonds of K are left out.

S1278, with 60 atoms in the cell that was calculated:
P1; a 7.859, b 8.561, c 12.016, α 90.0, β 109.1, γ 90.3
K 0.616 0.513 0.938
K 0.109 0.513 0.937
K 0.485 0.183 0.688
K 0.602 0.856 0.936
K 0.855 0.857 0.439
K 0.357 0.858 0.440
K 0.863 0.514 0.441
K 0.981 0.185 0.688
K 0.236 0.184 0.188
K 0.734 0.183 0.188
K 0.106 0.856 0.936
K 0.364 0.514 0.440
Ta 0.856 0.185 0.935
Ta 0.608 0.182 0.440
Ta 0.108 0.181 0.440
Ta 0.988 0.861 0.186
Nb 0.250 0.504 0.691
Nb 0.997 0.505 0.190
Nb 0.496 0.504 0.187
Nb 0.358 0.174 0.939
Ru 0.222 0.860 0.686
Ru 0.724 0.861 0.688
Ru 0.743 0.508 0.688
Ru 0.488 0.860 0.191
O 0.677 0.686 0.580
O 0.107 0.189 0.938
O 0.285 0.694 0.800
O 0.785 0.687 0.796
O 0.923 0.687 0.074
O 0.732 0.506 0.189
O 0.294 0.026 0.814
O 0.794 0.022 0.814
O 0.484 0.869 0.688
O 0.425 0.695 0.078
O 0.978 0.507 0.688
O 0.796 0.353 0.814
O 0.914 0.023 0.059
O 0.485 0.507 0.689
O 0.545 0.028 0.315
O 0.043 0.023 0.316
O 0.168 0.026 0.563
O 0.984 0.870 0.688
O 0.670 0.353 0.564
O 0.167 0.358 0.561
O 0.857 0.191 0.439
O 0.668 0.022 0.562
O 0.231 0.872 0.188
O 0.173 0.694 0.575
O 0.294 0.358 0.816
O 0.727 0.871 0.189
O 0.917 0.352 0.061
O 0.417 0.358 0.061
O 0.546 0.358 0.318
O 0.357 0.191 0.439
O 0.037 0.688 0.301
O 0.537 0.697 0.303
O 0.232 0.505 0.189
O 0.044 0.352 0.316
O 0.605 0.191 0.937
O 0.419 0.026 0.062
K has 11 or 12 O at 2.67–3.03 Å; Ta has 6 O at 1.90–2.07 Å; Nb has 6 O at 1.85–2.12 Å; Ru has 6 O at 1.85–2.05 Å.
Volume 12.73 Å³/atom. Energy +17.5 meV/atom.
By those neighbours, the K polyhedra share corners, edges and faces with one another and form a three-dimensional network; the Ta polyhedra share corners with one another and form chains; the Nb polyhedra share corners with one another and form chains; the Ru polyhedra share corners and edges with one another and form isolated groups and chains. All the bonds between cations and anions together form a three-dimensional network.

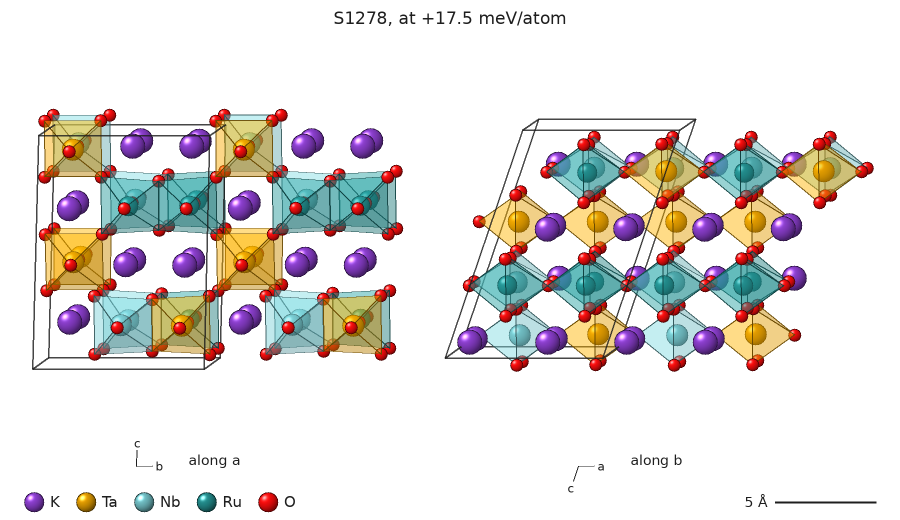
S1278, at +17.5 meV/atom, seen along a (left) and along b (right), with its conventional cell outlined. Polyhedra are drawn round Ta, Nb and Ru, and the bonds of K are left out.

S1285, with 60 atoms in the cell that was calculated:
P1; a 9.700, b 10.083, c 10.151, α 69.2, β 62.8, γ 63.1
K 0.586 0.957 0.713
K 0.748 0.375 0.623
K 0.753 0.122 0.878
K 0.581 0.208 0.454
K 0.914 0.292 0.045
K 0.075 0.715 0.958
K 0.090 0.456 0.206
K 0.912 0.546 0.792
K 0.253 0.624 0.375
K 0.424 0.038 0.285
K 0.408 0.795 0.548
K 0.252 0.874 0.122
Ta 0.347 0.200 0.966
Ta 0.171 0.291 0.524
Ta 0.997 0.126 0.362
Ta 0.840 0.705 0.468
Nb 0.159 0.045 0.807
Nb 0.667 0.539 0.304
Nb 0.494 0.631 0.865
Nb 0.317 0.466 0.703
Ru 0.511 0.367 0.131
Ru 0.996 0.874 0.638
Ru 0.823 0.965 0.201
Ru 0.674 0.794 0.031
O 0.835 0.834 0.834
O 0.995 0.004 0.998
O 0.681 0.910 0.406
O 0.849 0.073 0.579
O 0.653 0.422 0.929
O 0.482 0.260 0.757
O 0.247 0.389 0.612
O 0.082 0.946 0.719
O 0.079 0.220 0.444
O 0.249 0.114 0.888
O 0.667 0.165 0.165
O 0.504 0.001 0.996
O 0.169 0.160 0.168
O 0.338 0.328 0.334
O 0.016 0.244 0.740
O 0.183 0.408 0.910
O 0.979 0.766 0.253
O 0.818 0.593 0.089
O 0.590 0.720 0.951
O 0.420 0.281 0.054
O 0.420 0.553 0.780
O 0.585 0.445 0.217
O 0.003 0.503 0.493
O 0.832 0.331 0.333
O 0.497 0.506 0.496
O 0.669 0.668 0.668
O 0.358 0.567 0.080
O 0.521 0.744 0.234
O 0.315 0.091 0.592
O 0.145 0.921 0.433
O 0.912 0.050 0.279
O 0.750 0.614 0.387
O 0.750 0.883 0.116
O 0.917 0.783 0.555
O 0.333 0.830 0.841
O 0.164 0.667 0.673
K has 11 O at 2.71–3.06 Å; Ta has 6 O at 1.89–2.06 Å; Nb has 6 O at 1.85–2.12 Å; Ru has 6 O at 1.86–2.02 Å.
Volume 12.89 Å³/atom. Energy +27.7 meV/atom.
By those neighbours, the K polyhedra share corners, edges and faces with one another and form a three-dimensional network; the Ta polyhedra share corners with one another and form isolated groups; the Nb polyhedra share corners with one another and form isolated groups; the Ru polyhedra share corners with one another and form isolated groups. All the bonds between cations and anions together form a three-dimensional network.

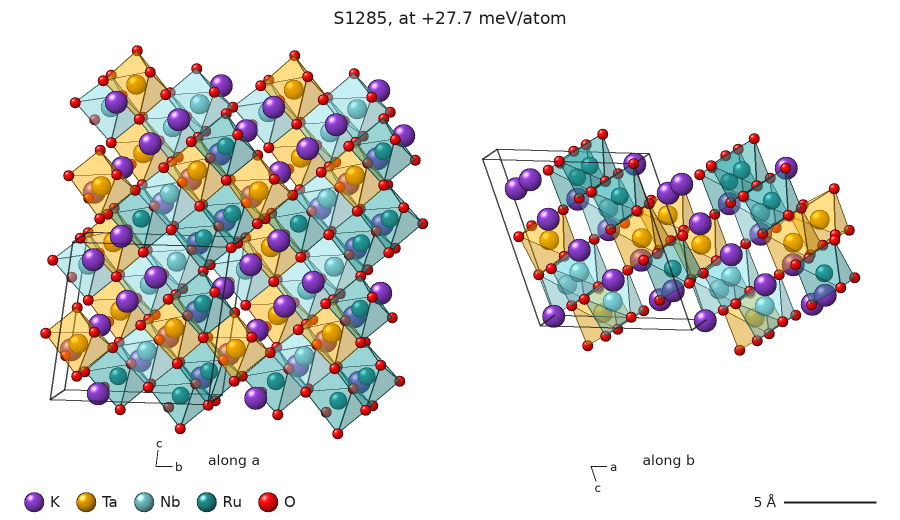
S1285, at +27.7 meV/atom, seen along a (left) and along b (right), with its conventional cell outlined. Polyhedra are drawn round Ta, Nb and Ru, and the bonds of K are left out.

The lowest state's formation energy from the elements is -2.279 eV per atom. It lies at +21.7 meV/atom against the lowest mixture of the competing phases that were tried. At 0 K in this potential, K3TaNbRuO9 is unstable against decomposition into KNbO3, KTaO3, RuO2 and K2RuO4. In this potential, at 100, 200, 300, 450 and 600 K K3TaNbRuO9 is unstable, and would split into K2RuO4, KNbO3, KTaO3 and RuO2; at 750 K it is unstable, and would split into K3Ru2O6, K3Ru2O8, KNbO3, KTaO3 and RuO2; at 900 K it is unstable, and would split into K3Ru2O6, K3Ru2O8, KNbO3, KRu4O8 and KTaO3.
